# The vibrations of PtPb3Cl10

The nominal charges in PtPb3Cl10 are Pt +4, Pb +2 and Cl -1. These are the harmonic vibrations of its low states, in a learned interatomic potential.

## S1, at 0.0 meV/atom

Harmonic phonons, in a supercell of 56 atoms: the mean frequency is 4.50 THz and the highest 10.59 THz.
This small supercell only interpolates most wave vectors, so imaginary modes in it are weak evidence of instability. They came out at q = (0, 0.5, 0.5), 0.55i THz; q = (0.5, 0, 0.5), 0.54i THz; q = (0, 0, 0.5), 0.53i THz; q = (0.5, 0, 0), 0.49i THz.
On the mesh, 0.4% of the modes came out below 0.3i THz. Imaginary modes count as real in what follows.
The zero-point energy is 27.9 meV/atom. The vibrational free energy is -43.5 meV/atom at 300 K and -392.4 at 900 K, with entropies of 4.86 and 8.08 k per atom.

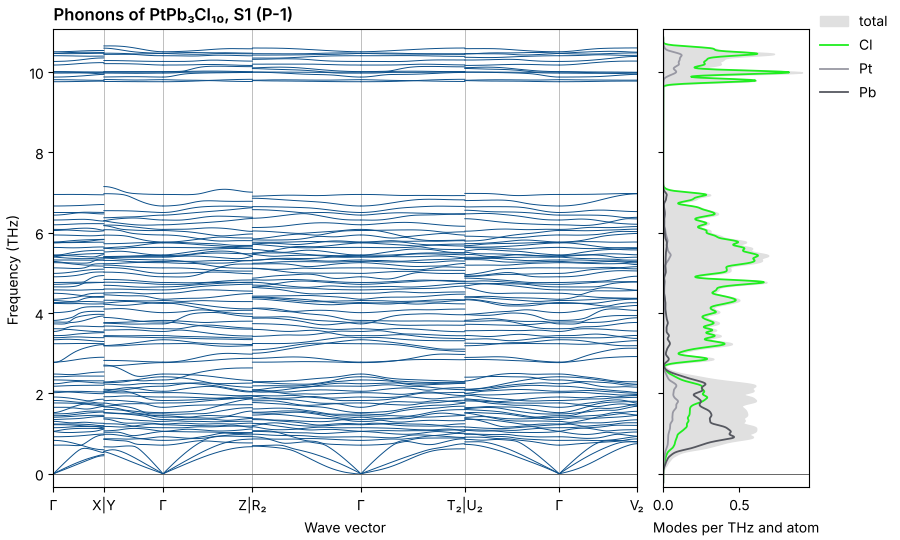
The phonon dispersion of S1, the lowest state, and its density of states by element, from finite displacements in a supercell of 448 atoms in the learned potential, with no splitting of longitudinal and transverse optical modes at Γ. No branch is imaginary. The search's smaller supercell had given 0.55i THz at q = (0, 0.5, 0.5), which this one doesn't bear out. The top tenth of the frequency range, which ends near 10.7 THz, is 86% Cl by kinetic energy, and the lowest 15% of the modes are 69% Pb and 23% Cl.

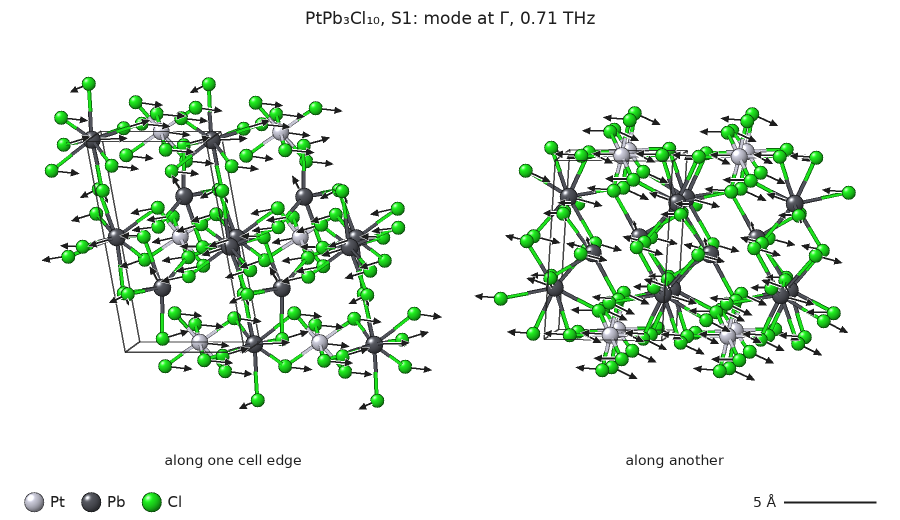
The lowest optical mode at Γ, in S1: 0.71 THz (24 cm⁻¹). By kinetic energy it is 57% Pb, 25% Cl and 17% Pt. The arrows give the atoms' displacements, much enlarged and seen along two edges of the cell. Those under 15% of the largest are left out.

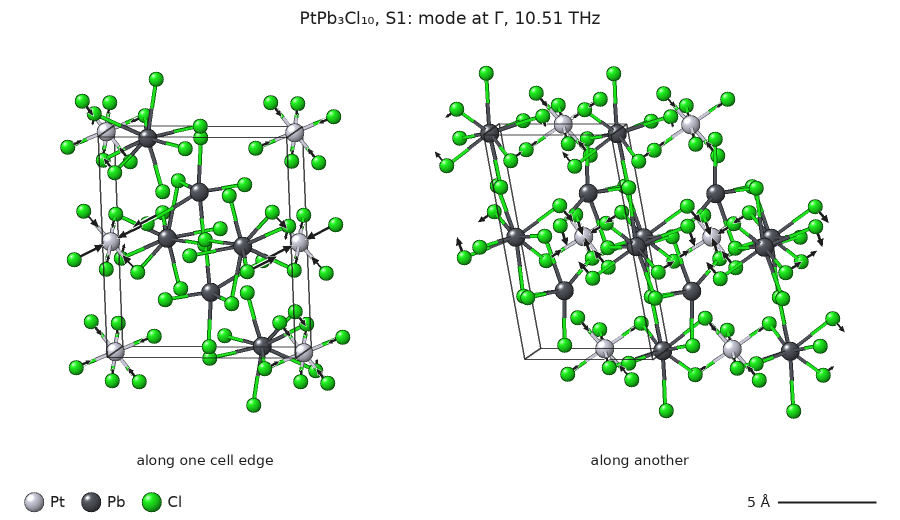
The highest mode at Γ, in S1: 10.51 THz (350 cm⁻¹). By kinetic energy it is 100% Cl. The arrows give the atoms' displacements, much enlarged and seen along two edges of the cell. Those under 15% of the largest are left out.

## S2, at +1.1 meV/atom

Harmonic phonons, in a supercell of 84 atoms: the mean frequency is 4.50 THz and the highest 10.65 THz.
This small supercell only interpolates most wave vectors, so imaginary modes in it are weak evidence of instability. They came out at q = (0, 0.5, 0.5), 0.43i THz (its cell is too large to follow); q = (0.5, 0, 0), 0.40i THz (its cell is too large to follow).
On the mesh, 0.1% of the modes came out below 0.3i THz. Imaginary modes count as real in what follows.
The zero-point energy is 27.9 meV/atom. The vibrational free energy is -43.2 meV/atom at 300 K and -391.6 at 900 K, with entropies of 4.85 and 8.07 k per atom.

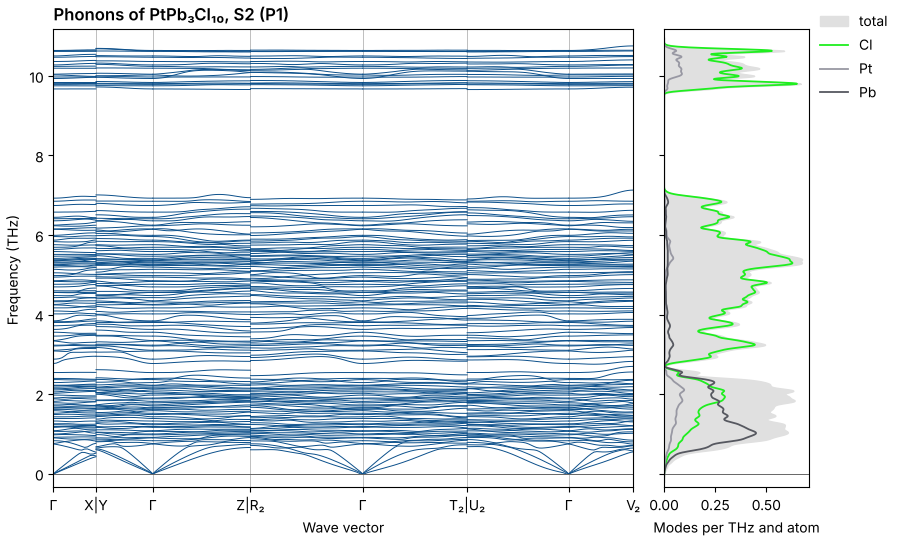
The phonon dispersion of S2, at +1.1 meV/atom, and its density of states by element, from finite displacements in a supercell of 672 atoms in the learned potential, with no splitting of longitudinal and transverse optical modes at Γ. No branch is imaginary. The search's smaller supercell had given 0.43i THz at q = (0, 0.5, 0.5), which this one doesn't bear out. The top tenth of the frequency range, which ends near 10.8 THz, is 86% Cl by kinetic energy, and the lowest 15% of the modes are 68% Pb and 23% Cl.

## S3, at +1.4 meV/atom

Harmonic phonons, in a supercell of 56 atoms: the mean frequency is 4.47 THz and the highest 10.73 THz.
This small supercell only interpolates most wave vectors, so imaginary modes in it are weak evidence of instability. They came out at q = (0, 0.5, 0), 0.80i THz; q = (0.5, 0, 0.5), 0.69i THz; q = (0, 0.5, 0.5), 0.65i THz; q = (0.5, 0, 0), 0.60i THz.
On the mesh, 1.3% of the modes came out below 0.3i THz. Imaginary modes count as real in what follows.
The zero-point energy is 27.8 meV/atom. The vibrational free energy is -45.0 meV/atom at 300 K and -397.0 at 900 K, with entropies of 4.92 and 8.14 k per atom.

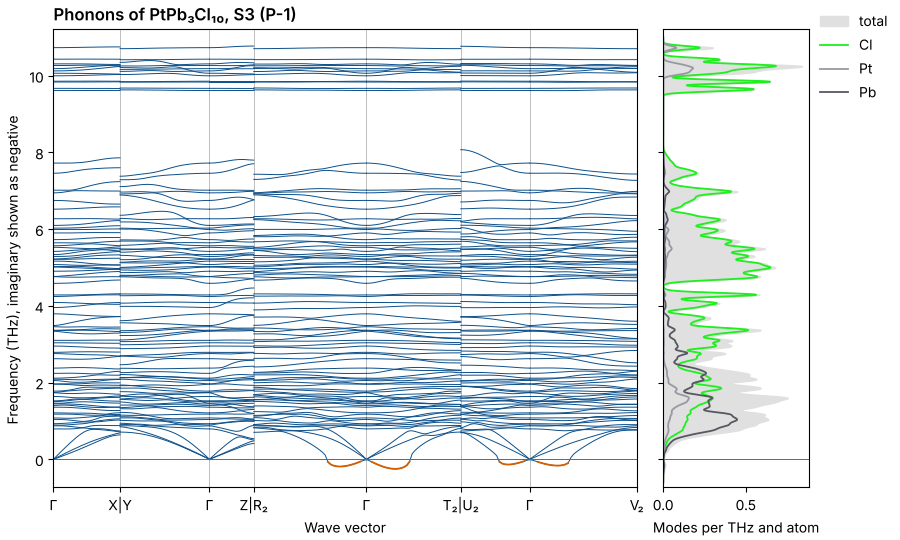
The phonon dispersion of S3, at +1.4 meV/atom, and its density of states by element, from finite displacements in a supercell of 448 atoms in the learned potential, with no splitting of longitudinal and transverse optical modes at Γ. A branch dips to 0.25i THz, but only where it is interpolated: at the wave vectors that the supercell holds, none is imaginary. The search's smaller supercell had given 0.80i THz at q = (0, 0.5, 0), which this one doesn't bear out. The top tenth of the frequency range, which ends near 10.8 THz, is 83% Cl and 17% Pt by kinetic energy, and the lowest 15% of the modes are 64% Pb and 27% Cl.
